# The orderings of K4TaNbVSbO12 on framework F1

The nominal charges in K4TaNbVSbO12 are K +1, Ta +5, Nb +5, V +5, Sb +5 and O -2. This lists ways in which its elements can be arranged on one framework, each relaxed, atoms and cell together. These energies come from a learned interatomic potential, not from DFT, and are for static structures at zero pressure.

Framework F1 was taken from state S1. In its cell of 40 atoms, V, Nb, Sb and Ta share sites, which gives 2520 arrangements. With the shared sites taken as alike it has space group Pm-3m, and 128 symmetry operations map the cell on itself. Symmetry leaves 102 distinct ones, and all were relaxed.

The mean cell, in Å and degrees: a 7.900, b 7.915, c 9.661, α 65.8, β 65.9, γ 90.0
Its other atoms, in fractional coordinates:
K 0.126 0.127 0.252
K 0.875 0.876 0.751
K 0.125 0.624 0.251
K 0.875 0.377 0.752
K 0.626 0.127 0.251
K 0.376 0.875 0.752
K 0.626 0.624 0.251
K 0.376 0.377 0.752
O 0.003 0.255 0.998
O 0.879 0.878 0.247
O 0.253 0.004 0.997
O 0.755 0.003 0.496
O 0.629 0.627 0.746
O 0.004 0.752 0.496
O 0.003 0.757 0.997
O 0.879 0.379 0.246
O 0.252 0.504 0.997
O 0.754 0.498 0.497
O 0.631 0.130 0.743
O 0.004 0.252 0.497
O 0.504 0.255 0.997
O 0.379 0.877 0.247
O 0.756 0.004 0.997
O 0.254 0.000 0.497
O 0.128 0.629 0.746
O 0.504 0.752 0.496
O 0.504 0.753 0.997
O 0.381 0.379 0.243
O 0.752 0.504 0.997
O 0.254 0.499 0.497
O 0.129 0.128 0.747
O 0.507 0.252 0.497
The shared sites:
1 0.997 0.991 0.006
2 0.749 0.754 0.504
3 0.001 0.490 0.008
4 0.742 0.252 0.508
5 0.497 0.996 0.007
6 0.248 0.755 0.507
7 0.502 0.498 0.005
8 0.242 0.255 0.507

Each line gives the elements on the shared sites in that order, the space group before relaxing if it isn't P1, the number of arrangements that symmetry makes the same as this one, the relaxed volume in Å³/atom, and the energy in meV per atom above the lowest state of K4TaNbVSbO12 that the search found. These are the 100 lowest of the 102, in no order.

Sb V Sb Ta V Nb Nb Ta, Imm2, ×32, 12.33, +31.3
Nb Sb Sb Ta V Nb V Ta, Imm2, ×32, 12.28, +16.8
Ta V Nb Sb V Ta Nb Sb, Imm2, ×32, 12.31, +34.2
Sb Nb Ta Ta V Nb V Sb, Imm2, ×32, 12.32, +19.6
Nb V Nb Sb V Sb Ta Ta, Imm2, ×32, 12.28, +42.4
Nb V Ta Ta V Nb Sb Sb, Imm2, ×32, 12.32, +26.8
V Nb Nb Sb V Ta Ta Sb, Imm2, ×32, 12.32, +13.7
V V Sb Sb Nb Ta Ta Nb, Imm2, ×32, 12.35, +24.4
Nb Sb Ta Sb V Ta V Nb, Imm2, ×32, 12.32, +14.2
Sb Nb Ta Ta V V Nb Sb, I-4m2, ×16, 12.35, +24.8
Nb V Ta Ta Sb Sb V Nb, I-4m2, ×16, 12.33, +25.3
Nb V V Ta Sb Ta Nb Sb, I-4m2, ×16, 12.32, +15.2
Sb V Ta Ta Nb Nb V Sb, I-4m2, ×16, 12.38, +18.7
Ta V Sb Sb V Ta Nb Nb, Imm2, ×32, 12.31, +31.6
Nb V Nb Ta Sb Ta Sb V, Immm, ×16, 12.34, +28.5
V Nb Ta Sb Sb Nb Ta V, Imm2, ×32, 12.35, +24.3
V Nb Ta Nb V Sb Ta Sb, Imma, ×16, 12.32, +16.5
Nb Ta Sb V Ta V Sb Nb, Imm2, ×32, 12.35, +25.5
Nb Sb Nb Ta V Ta Sb V, Imm2, ×32, 12.31, +31.8
V Nb Nb Ta V Sb Ta Sb, Imm2, ×32, 12.32, +13.8
V V Sb Ta Nb Sb Ta Nb, Imm2, ×32, 12.34, +25.2
V V Nb Ta Nb Sb Ta Sb, Imm2, ×32, 12.37, +26.4
V Nb Sb Ta V Sb Ta Nb, Imm2, ×32, 12.32, +19.0
V Sb Ta Ta Nb Sb Nb V, Imm2, ×32, 12.37, +25.6
Nb Ta Nb V Ta V Sb Sb, Imm2, ×32, 12.31, +32.1
Sb Nb V Ta V Sb Ta Nb, I-4m2, ×16, 12.27, +44.3
Nb Sb Ta Ta V Sb Nb V, Imm2, ×32, 12.32, +30.1
Nb Ta Sb Ta V Sb V Nb, Imm2, ×32, 12.32, +17.0
Nb V Ta Ta Nb Sb Sb V, Imm2, ×32, 12.31, +40.2
Nb Nb V Ta V Sb Sb Ta, Imm2, ×32, 12.30, +37.9
V Nb V Ta Nb Ta Sb Sb, Imm2, ×32, 12.30, +18.2
Sb V Nb Ta V Sb Ta Nb, Imma, ×16, 12.25, +45.6
V Sb Nb Ta Nb Ta Sb V, I4mm, ×16, 12.38, +18.8
Sb Ta Nb V Ta Nb Sb V, Imm2, ×32, 12.31, +8.8
Nb V Ta Sb V Nb Sb Ta, Imma, ×16, 12.30, +36.0
Nb Nb Ta Ta V Sb Sb V, Imm2, ×32, 12.28, +40.3
Nb V V Ta Nb Sb Sb Ta, Imm2, ×32, 12.27, +41.2
V Sb V Ta Nb Ta Nb Sb, Immm, ×16, 12.31, +7.8
V Nb Ta Sb V Nb Ta Sb, Amm2, ×16, 12.33, +15.8
V V Nb Sb Nb Ta Sb Ta, Imm2, ×32, 12.35, +21.5
V Sb Ta Ta V Nb Nb Sb, Imm2, ×32, 12.30, +9.8
V Ta Nb Sb Nb Sb V Ta, P4/mmm, ×4, 12.36, +6.8
Nb V V Ta Sb Sb Nb Ta, Imm2, ×32, 12.33, +27.4
V V Ta Ta Nb Nb Sb Sb, Immm, ×16, 12.38, +18.6
Nb V Sb Sb V Ta Ta Nb, Imm2, ×32, 12.32, +30.5
V V Nb Sb Nb Sb Ta Ta, I4mm, ×16, 12.33, +25.4
V Nb Ta Ta Sb Sb V Nb, I4mm, ×16, 12.31, +28.5
Nb V Nb Sb V Ta Ta Sb, Imm2, ×32, 12.31, +35.2
V Nb Ta Ta V Nb Sb Sb, Imm2, ×32, 12.30, +20.1
V Nb V Ta Sb Ta Nb Sb, Imm2, ×32, 12.29, +16.9
Ta V Nb Ta V Sb Sb Nb, I41md, ×16, 12.25, +46.2
Sb V Nb Ta Nb Ta Sb V, P4/mmm, ×4, 12.27, +35.3
V Ta Nb Ta V Sb Nb Sb, Imma, ×16, 12.32, +11.3
Sb Ta Nb V Sb V Ta Nb, Imm2, ×32, 12.36, +22.6
Sb Sb Nb V Ta V Ta Nb, Imm2, ×32, 12.33, +26.6
Nb V Ta Ta Sb V Nb Sb, Imm2, ×32, 12.29, +19.4
V Ta Sb Ta V Sb Nb Nb, Imm2, ×32, 12.32, +16.8
Sb Nb Nb Ta V Ta Sb V, I-4m2, ×16, 12.25, +46.3
Nb Sb V Ta V Ta Sb Nb, I4mm, ×16, 12.32, +30.2
Sb V Nb Ta V Nb Sb Ta, Imm2, ×32, 12.28, +41.0
Nb V V Ta Sb Ta Sb Nb, Imm2, ×32, 12.30, +34.2
Sb V Sb Ta Nb Nb V Ta, Imm2, ×32, 12.37, +25.9
V Nb Sb Ta V Nb Ta Sb, Imm2, ×32, 12.31, +18.4
Nb V Sb Ta V Nb Sb Ta, Imm2, ×32, 12.32, +30.3
V Nb Nb Ta Sb Ta V Sb, I-4m2, ×16, 12.32, +34.6
Nb V Nb Ta Sb Sb V Ta, Imm2, ×32, 12.34, +25.1
Nb Sb Nb Sb V Ta V Ta, Amm2, ×16, 12.33, +11.9
Ta V Sb Ta V Nb Nb Sb, I41md, ×16, 12.32, +13.6
V Nb Sb Ta Sb Ta V Nb, P4/mmm, ×4, 12.25, +44.8
Sb V Ta Sb Nb Ta V Nb, Imm2, ×32, 12.35, +22.2
Sb V Ta Ta V Nb Nb Sb, Imm2, ×32, 12.33, +28.2
V V Sb Ta Nb Nb Ta Sb, Imm2, ×32, 12.37, +20.2
Sb Nb Sb Ta V Nb V Ta, Ima2, ×16, 12.33, +28.8
Nb V Sb Ta Sb Ta Nb V, P4/mmm, ×4, 12.35, +10.5
Nb Nb Ta Ta V V Sb Sb, Immm, ×16, 12.36, +23.0
V Nb Ta Sb Nb Sb V Ta, I-4m2, ×16, 12.35, +9.0
V Sb Ta Ta Nb Nb V Sb, I4mm, ×16, 12.29, +29.7
Nb V Sb Ta V Nb Ta Sb, Imma, ×16, 12.32, +13.8
V V Ta Sb Nb Ta Sb Nb, Imm2, ×32, 12.35, +22.0
Nb Ta V Sb V Sb Nb Ta, P4/mmm, ×4, 12.31, +24.8
V Nb Ta Sb V Sb Ta Nb, Immm, ×16, 12.30, +11.3
V V Ta Ta Sb Sb Nb Nb, Immm, ×16, 12.35, +24.7
V Nb Sb Ta V Nb Sb Ta, Amm2, ×16, 12.34, +27.4
V Sb Ta Sb V Ta Nb Nb, Imm2, ×32, 12.32, +13.6
V Nb V Ta Sb Ta Sb Nb, Immm, ×16, 12.33, +28.9
V V Sb Nb Nb Ta Ta Sb, Imm2, ×32, 12.36, +20.5
V Nb Sb Nb V Ta Ta Sb, Imm2, ×32, 12.30, +18.6
V V Sb Ta Nb Nb Sb Ta, Imm2, ×32, 12.37, +24.9
Nb Ta Ta Sb V Sb Nb V, I-4m2, ×16, 12.29, +38.2
V Sb Sb Ta V Nb Nb Ta, Imm2, ×32, 12.28, +16.9
V Nb Sb Ta Sb Ta Nb V, I4mm, ×16, 12.32, +25.2
Nb Sb Ta Ta Nb Sb V V, Imm2, ×32, 12.37, +27.5
V V Sb Ta Sb Nb Nb Ta, Imm2, ×32, 12.34, +24.6
V Nb Sb Ta Nb Ta Sb V, Imm2, ×32, 12.37, +25.9
Sb Ta V V Ta Nb Sb Nb, Imm2, ×32, 12.34, +24.6
V Sb Nb Ta Nb Sb V Ta, Immm, ×16, 12.36, +19.9
V Sb Sb Ta Nb Ta Nb V, Imm2, ×32, 12.35, +21.6
Sb V V Ta Nb Sb Nb Ta, Imm2, ×32, 12.28, +42.5
Sb V Ta Sb V Nb Nb Ta, I41md, ×16, 12.30, +38.5
Sb Nb Ta Ta V Sb Nb V, Imm2, ×32, 12.26, +42.0

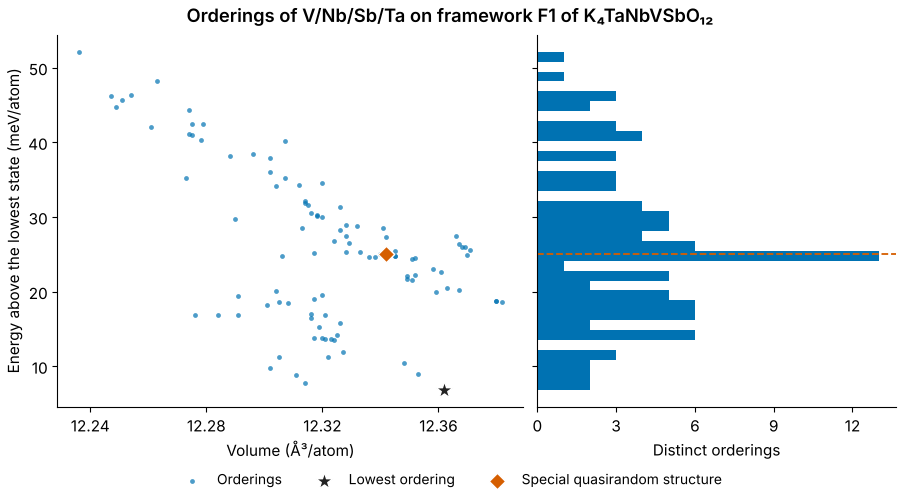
The 102 distinct orderings of V/Nb/Sb/Ta in the 40-atom cell of framework F1 lie from +6.8 to +52.2 meV/atom once relaxed. The special quasirandom structure lies at +25.1. The mean over all arrangements is +25.6.
